# Growing a film: the amorphous limit and substrates: SrEuCdSe3O9, polymorph F1

The nominal charges in SrEuCdSe3O9 are Sr +2, Eu +2, Cd +2, Se +4 and O -2.

Five copies of S1, of 120 atoms each, were melted in the learned potential at 2500 K, which is superheated and no melting point, and held there for 8 ps. Each liquid was relaxed as it stood, and also cooled from 1875 to 500 K at 43 K/ps and then relaxed.

To melt it, the crystal was expanded and heated in steps. The slowest element's mean square displacement in each step, as the median of the five, and then in each held liquid over its second half:
```
1200 K  0.54 Å²
1600 K  1.19 Å²
2000 K  3.11 Å²
2500 K  5.08 Å²
in the liquids: 9.0 7.9 8.7 4.1 6.7 Å²
```

Energies in meV/atom at 0 K. Strongest Bragg peak (S1 has 0.76; above 0.5 not counted as a glass). Share of the nominal anions bonded to another one.
```
melt  quench   E - E(S1)  V/V(S1)  Bragg peak  paired anions
   1  at once     +110.7     1.13        0.13           0.00
   2  at once     +106.4     1.13        0.14           0.00
   3  at once     +121.7     1.21        0.15           0.00
   4  at once      +68.3     1.11        0.13           0.00
   5  at once     +112.5     1.15        0.12           0.00
   1  cooled       +62.4     1.14        0.10           0.00
   2  cooled       +61.0     1.11        0.11           0.00
   3  cooled       +49.5     1.10        0.13           0.00
   4  cooled       +49.5     1.15        0.13           0.00
   5  cooled       +48.4     1.17        0.14           0.00
at once: 5 glasses, lowest +68.3, mean +103.9, standard deviation 20.7
cooled: 5 glasses, lowest +48.4, mean +54.2, standard deviation 6.9
```

The samples are small and were cooled in picoseconds, so a real amorphous film would lie lower, and the limit is an upper bound. The standard deviation is between melts, and leaves out the error of the potential. Only lattices were compared, with nothing calculated of the interface or of reactions at it. Matches in large cells often arise by chance. The potential's own check rates its energies of these glasses as unusually uncertain.

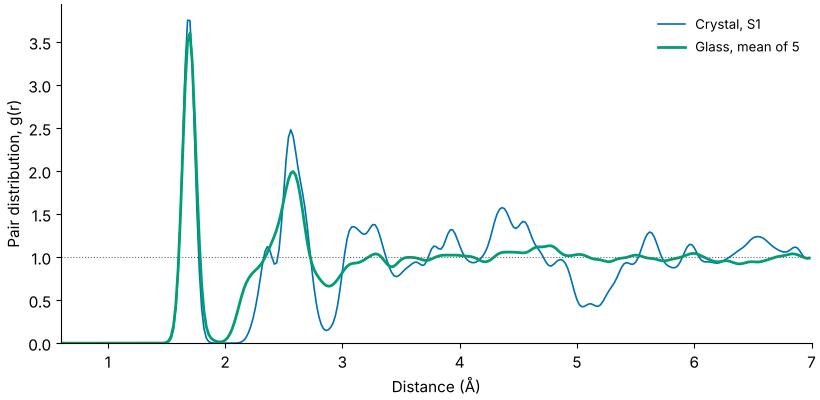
The pair distribution of all atoms in S1 and in the cooled glasses, broadened by 0.05 Å.

Each close polymorph's matches follow. Planes are indexed in the conventional cell on the first line, and a positive strain stretches the film.

```
F1: P-1, a b c 9.462 9.638 10.857, angles 83.6 81.4 65.1, from DFT, at this ordering's positions with shared sites taken as one
substrates that match: 0 of 29
```

```
F2: P-1, a b c 6.562 10.356 13.908, angles 89.7 77.1 73.7, from DFT, at this ordering's positions with shared sites taken as one
substrate  face        film plane  cells, film:substrate  area (Å²)  film's strains (%)
KBr        (0 0 1)     (0 0 1)                       1:3       64.1  +1.06 -2.74
CdTe       (0 0 1)     (0 0 1)                       1:3       63.8  +0.85 -2.94
CaF2       (1 1 1)     (0 1 0)                       1:7       88.8  +1.21 -1.38
Si         (1 1 1)     (0 1 0)                       1:7       89.5  +1.62 -0.98
GaP        (1 1 1)     (0 1 0)                       1:7       89.7  +1.71 -0.90
Cu         (1 1 1)     (0 1 -1)                     1:20      109.8  +2.54 +0.07
substrates that match: 7 of 29, the first 6 shown
```

```
F3: P1, a b c 6.553 6.995 19.484, angles 92.0 91.9 100.9, from DFT, at this ordering's positions with shared sites taken as one
substrate  face        film plane  cells, film:substrate  area (Å²)  film's strains (%)
KTaO3      (1 1 0)     (0 0 1)                       2:4       89.7  +1.18 -1.53
GaAs       (1 1 0)     (0 0 1)                       2:4       90.3  +1.50 -1.21
Ge         (1 1 0)     (0 0 1)                       2:4       90.4  +1.59 -1.13
substrates that match: 3 of 29
```

```
S803: P-1, a b c 6.449 10.184 13.930, angles 90.2 103.2 103.2, from DFT
substrate  face        film plane  cells, film:substrate  area (Å²)  film's strains (%)
CaF2       (1 1 1)     (0 1 0)                       1:7       88.8  +2.81 -1.25
LiF        (0 0 1)     (0 1 -1)                     1:13      102.8  +0.48 -2.81
MgO        (0 0 1)     (0 1 -1)                     1:12      105.2  +2.85 -2.88
substrates that match: 3 of 29
```

```
S790: P1, a b c 6.504 10.232 13.839, angles 83.9 81.4 73.7, from DFT
substrate  face        film plane  cells, film:substrate  area (Å²)  film's strains (%)
CdTe       (0 0 1)     (0 0 1)                       1:3       63.8  +1.94 -1.96
KBr        (0 0 1)     (0 0 1)                       1:3       64.1  +2.16 -1.76
MgF2       (0 0 1)     (0 0 1)                       1:3       63.3  +1.55 -2.33
TiO2       (0 0 1)     (0 0 1)                       1:3       63.0  +1.28 -2.60
Cu         (1 1 1)     (0 1 1)                      1:20      109.8  +2.51 +1.04
ZnO        (0 0 0 1)   (0 1 0)                      1:10       90.4  +2.93 -1.33
substrates that match: 7 of 29, the first 6 shown
```

```
S688: P1, a b c 8.647 10.156 10.518, angles 106.5 92.7 99.1, from DFT
substrate  face        film plane  cells, film:substrate  area (Å²)  film's strains (%)
SrTiO3     (0 0 1)     (0 1 -1)                      1:7      106.3  +2.04 -1.18
GaP        (0 0 1)     (0 1 -1)                      1:7      103.5  +0.71 -2.47
Au         (1 1 1)     (1 0 0)                      1:14      102.1  +2.22 -2.52
Si         (0 0 1)     (0 1 -1)                      1:7      103.4  +0.62 -2.55
NaCl       (0 0 1)     (0 1 -1)                      1:7      107.9  +2.78 -0.46
CaF2       (0 0 1)     (0 1 -1)                      1:7      102.5  +0.22 -2.94
substrates that match: 6 of 29
```

```
S876: P1, a b c 8.922 10.512 10.520, angles 63.1 86.7 86.7, from DFT
substrates that match: 0 of 29
```

```
S990: P1, a b c 6.630 10.350 13.960, angles 89.7 77.3 73.3, from DFT
substrate  face        film plane  cells, film:substrate  area (Å²)  film's strains (%)
KBr        (0 0 1)     (0 0 1)                       1:3       64.1  +0.45 -2.90
GaP        (1 1 1)     (0 1 0)                       1:7       89.7  +0.89 -1.55
Si         (1 1 1)     (0 1 0)                       1:7       89.5  +0.80 -1.64
CaF2       (1 1 1)     (0 1 0)                       1:7       88.8  +0.40 -2.03
Cu         (1 1 1)     (0 1 -1)                     1:20      109.8  +1.84 -0.46
TiO2       (1 1 0)     (0 1 1)                       1:6      114.8  +2.17 -2.26
substrates that match: 6 of 29
```

```
S929: P1, a b c 6.635 10.427 13.844, angles 87.3 77.6 73.9, from DFT
substrate  face        film plane  cells, film:substrate  area (Å²)  film's strains (%)
GaP        (1 1 1)     (0 1 0)                       1:7       89.7  +1.31 -1.33
Si         (1 1 1)     (0 1 0)                       1:7       89.5  +1.23 -1.42
CaF2       (1 1 1)     (0 1 0)                       1:7       88.8  +0.82 -1.81
Cu         (1 1 1)     (0 1 -1)                     1:20      109.8  +0.55 -1.59
ZnO        (0 0 0 1)   (0 1 1)                      1:12      108.5  -0.81 -2.65
substrates that match: 5 of 29
```

Those substrates' conventional cells, in Å, as relaxed in r²SCAN+rVV10:
```
KBr      Fm-3m     6.537 6.537 6.537
CdTe     F-43m     6.523 6.523 6.523
CaF2     Fm-3m     5.413 5.413 5.413
Si       Fd-3m     5.434 5.434 5.434
GaP      F-43m     5.439 5.439 5.439
Cu       Fm-3m     3.561 3.561 3.561
KTaO3    Pm-3m     3.982 3.982 3.982
GaAs     F-43m     5.649 5.649 5.649
Ge       Fd-3m     5.654 5.654 5.654
LiF      Fm-3m     3.977 3.977 3.977
MgO      Fm-3m     4.187 4.187 4.187
MgF2     P4_2/mnm  4.595 4.595 3.030
TiO2     P4_2/mnm  4.583 4.583 2.951
ZnO      P6_3mc    3.231 3.231 5.201
SrTiO3   Pm-3m     3.897 3.897 3.897
Au       Fm-3m     4.103 4.103 4.103
NaCl     Fm-3m     5.551 5.551 5.551
```
